# Permittivity and Born charges: LiSn2Pd2Cl9, polymorph S1

The nominal charges in LiSn2Pd2Cl9 are Li +1, Sn +2, Pd +2 and Cl -1.

## The electrons' response

A steady field polarises the electrons while the nuclei stay where they are. Density-functional perturbation theory gives that response, local fields included, here in r²SCAN in our DFT code, starting from a mesh of 5×4×3 k-points. The cell is the one that was relaxed for the vibrations, in r²SCAN+rVV10, and the axes are its Cartesian ones. The gap in this run is 1.41 eV.

It returned the following, as our script lays it out, with the sites numbered from 0 in the order Li1, Cl1, Cl2, Cl3, Cl4, Cl5, Cl6, Cl7, Cl8, Cl9, Pd1, Pd2, Sn1, Sn2.

```
  ε∞ (high-frequency dielectric tensor):
        3.464298     0.241654    -0.345997
        0.241654     4.127362     0.031236
       -0.345997     0.031236     3.717074
  Born effective charges Z* (e; rows j = field, columns β = displacement):
    site 0:
          0.861923     0.081684    -0.315973
          0.084069     1.262457     0.054528
         -0.383294     0.058557     1.425437
    site 1:
         -0.764984     0.076204    -0.015416
          0.029429    -1.482606     0.226304
         -0.083923     0.556980    -1.038487
    site 2:
         -0.681628    -0.133349     0.130944
         -0.137305    -0.593716    -0.285685
         -0.063858    -0.428841    -2.059230
    site 3:
         -0.443464    -0.253341     0.382530
         -0.039136    -1.535458    -0.206567
          0.359115    -0.134584    -1.122517
    site 4:
         -0.610333    -0.136428    -0.192604
         -0.141336    -1.010687    -0.298762
         -0.302274    -0.416619    -1.279416
    site 5:
         -0.389505    -0.036635    -0.046748
         -0.123558    -0.807768     0.395970
         -0.113284     0.031847     0.086393
    site 6:
         -1.705614     0.546519     0.186235
          0.362256    -0.655656     0.003060
          0.226575    -0.197174    -0.675402
    site 7:
         -0.927933    -0.158066     0.413442
         -0.112179    -1.515971     0.157702
          0.393881    -0.039395    -1.060018
    site 8:
         -0.461144    -0.003709    -0.307131
          0.056596    -0.859226    -0.189293
         -0.286823    -0.060445    -0.013908
    site 9:
         -1.307124    -0.232586     0.403250
         -0.047470    -0.759824     0.061138
          0.506196     0.224921    -0.867509
    site 10:
          0.436085     0.114576    -0.023930
          0.066567     0.048655     0.349895
         -0.078640     0.209568     0.488186
    site 11:
          0.586590    -0.098396    -0.151559
         -0.047852     0.584890    -0.147165
         -0.204351    -0.068799     0.290823
    site 12:
          2.695438     0.377554    -0.152780
          0.276307     3.901413    -0.043985
         -0.036210    -0.265501     2.952805
    site 13:
          2.711691    -0.144027    -0.310262
         -0.226391     3.423497    -0.077142
          0.066890     0.529484     2.872842
  Z* charge neutrality: 0.00526311 e pre-enforcement
  ε∞ is read to err by 0.018977, Z* by 0.005247 e
```

This build chooses its own k-points for the field. Its relative estimates, times the values, put the error of ε∞ at 0.019 and that of the charges at 0.00525 e.

The principal values of the electronic permittivity ε∞ are 3.173, 3.914 and 4.222, with a mean of 3.770. Their square roots, 1.781, 1.978 and 2.055, are the refractive indices well below the gap and above the vibrations.

## Born charges

A Born charge Z*(αβ) is the dipole along α that appears for each Å that the atom moves along β, which is also the force along β in a field along α. The charges have to sum to zero over the cell. Our DFT code's raw ones missed that by 0.0053 e, which it took off itself. The printed tensors come to the following in e, for one atom of each site:

| Site | Atoms | Mean | Principal values of the symmetric part |
| --- | --- | --- | --- |
| Li1 | 1 | 1.183 | 0.68 1.28 1.59 |
| Cl1 | 1 | -1.095 | -1.72 -0.82 -0.75 |
| Cl2 | 1 | -1.112 | -2.14 -0.76 -0.43 |
| Cl3 | 1 | -1.034 | -1.60 -1.26 -0.25 |
| Cl4 | 1 | -0.967 | -1.61 -0.77 -0.53 |
| Cl5 | 1 | -0.370 | -0.86 -0.40 0.15 |
| Cl6 | 1 | -1.012 | -1.92 -0.64 -0.48 |
| Cl7 | 1 | -1.168 | -1.61 -1.32 -0.58 |
| Cl8 | 1 | -0.445 | -0.88 -0.61 0.15 |
| Cl9 | 1 | -0.978 | -1.64 -0.73 -0.57 |
| Pd1 | 1 | 0.324 | -0.11 0.46 0.62 |
| Pd2 | 1 | 0.487 | 0.17 0.62 0.68 |
| Sn1 | 1 | 3.183 | 2.60 2.93 4.01 |
| Sn2 | 1 | 3.003 | 2.64 2.81 3.56 |

The mean Born charges are +1.18 on Li (nominally +1), -0.91 on Cl (nominally -1), +0.41 on Pd (nominally +2) and +3.09 on Sn (nominally +2). A Born charge differs from the ion's own charge because electrons shift along the bonds as their lengths change. The nominal charges are only those assumed for the formula, and needn't be the ions' own.

## The lattice's part

In a slow field the ions move too, along the modes that were calculated for the vibrations at Γ. A mode with the mass-weighted eigenvector e has the dipole p(α) = Σ Z*(αβ) e(β)/√m, summed over the atoms, and adds 4π(e²/4πε₀) p(α) p(β)/(V ω²) to the permittivity, where e²/4πε₀ = 14.400 eV Å.

For the mode that adds most, at 108 cm⁻¹ (A), |p|² is 0.08139 e²/amu, ω² is 0.04318 eV/Å²/amu and V is 367.96 Å³. So it adds 4π × 14.400 × 0.08139/(367.96 × 0.04318) = 0.927 to the trace, or 0.309 to the mean. All the real modes that carry a dipole follow.

| cm⁻¹ | Symmetry | Dipole p (e/√amu) | Δε xx | yy | zz | yz | xz | xy | Mean |
| --- | --- | --- | --- | --- | --- | --- | --- | --- | --- |
| 33.4 | A | -0.0078 0.0045 0.0168 | 0.007 | 0.002 | 0.034 | 0.009 | -0.016 | -0.004 | 0.014 |
| 44.1 | A | -0.0214 0.0519 -0.0173 | 0.032 | 0.186 | 0.021 | -0.062 | 0.026 | -0.076 | 0.079 |
| 56.1 | A | 0.0086 -0.0188 -0.0019 | 0.003 | 0.015 | 0.000 | 0.002 | -0.001 | -0.007 | 0.006 |
| 62.3 | A | -0.0040 -0.0483 -0.0121 | 0.001 | 0.080 | 0.005 | 0.020 | 0.002 | 0.007 | 0.029 |
| 68.3 | A | -0.0098 0.0521 0.0292 | 0.003 | 0.078 | 0.024 | 0.044 | -0.008 | -0.015 | 0.035 |
| 74.0 | A | 0.0326 0.0624 -0.0620 | 0.026 | 0.095 | 0.094 | -0.094 | -0.049 | 0.050 | 0.072 |
| 78.0 | A | 0.0327 0.1169 0.0446 | 0.023 | 0.300 | 0.044 | 0.115 | 0.032 | 0.084 | 0.123 |
| 81.5 | A | -0.0070 0.1442 -0.0444 | 0.001 | 0.419 | 0.040 | -0.129 | 0.006 | -0.020 | 0.153 |
| 87.9 | A | -0.0679 -0.0734 -0.0164 | 0.080 | 0.093 | 0.005 | 0.021 | 0.019 | 0.086 | 0.059 |
| 89.4 | A | 0.0158 -0.0673 0.0137 | 0.004 | 0.076 | 0.003 | -0.015 | 0.004 | -0.018 | 0.028 |
| 99.2 | A | 0.0469 -0.0470 0.0878 | 0.030 | 0.030 | 0.105 | -0.056 | 0.056 | -0.030 | 0.055 |
| 101.1 | A | 0.0391 0.1171 -0.0689 | 0.020 | 0.179 | 0.062 | -0.106 | -0.035 | 0.060 | 0.087 |
| 105.8 | A | 0.0432 0.0395 -0.0487 | 0.022 | 0.019 | 0.028 | -0.023 | -0.025 | 0.020 | 0.023 |
| 108.4 | A | -0.1002 -0.2669 -0.0119 | 0.114 | 0.811 | 0.002 | 0.036 | 0.014 | 0.304 | 0.309 |
| 114.9 | A | 0.0288 -0.0696 0.0118 | 0.008 | 0.049 | 0.001 | -0.008 | 0.003 | -0.020 | 0.020 |
| 120.6 | A | -0.0233 -0.2512 -0.1294 | 0.005 | 0.580 | 0.154 | 0.299 | 0.028 | 0.054 | 0.246 |
| 122.5 | A | -0.0204 -0.0275 -0.0986 | 0.004 | 0.007 | 0.087 | 0.024 | 0.018 | 0.005 | 0.032 |
| 132.5 | A | 0.0325 -0.0030 -0.0651 | 0.008 | 0.000 | 0.032 | 0.001 | -0.016 | -0.001 | 0.013 |
| 145.5 | A | 0.0386 0.1209 -0.0960 | 0.009 | 0.092 | 0.058 | -0.073 | -0.023 | 0.029 | 0.053 |
| 150.4 | A | 0.0530 0.1544 -0.0843 | 0.017 | 0.141 | 0.042 | -0.077 | -0.026 | 0.048 | 0.067 |
| 168.5 | A | 0.0178 0.1023 -0.0740 | 0.001 | 0.049 | 0.026 | -0.036 | -0.006 | 0.009 | 0.026 |
| 172.4 | A | -0.0623 0.0996 0.2147 | 0.017 | 0.045 | 0.207 | 0.096 | -0.060 | -0.028 | 0.090 |
| 189.5 | A | 0.0220 0.1171 -0.0583 | 0.002 | 0.051 | 0.013 | -0.025 | -0.005 | 0.010 | 0.022 |
| 193.1 | A | 0.1453 -0.0102 -0.2604 | 0.076 | 0.000 | 0.243 | 0.010 | -0.136 | -0.005 | 0.106 |
| 197.9 | A | 0.0576 -0.3905 0.0380 | 0.011 | 0.521 | 0.005 | -0.051 | 0.007 | -0.077 | 0.179 |
| 224.3 | A | 0.0113 0.1376 0.0549 | 0.000 | 0.050 | 0.008 | 0.020 | 0.002 | 0.004 | 0.020 |
| 234.8 | A | 0.1250 -0.0393 -0.1230 | 0.038 | 0.004 | 0.037 | 0.012 | -0.037 | -0.012 | 0.026 |
| 265.7 | A | -0.0038 0.3286 -0.1456 | 0.000 | 0.205 | 0.040 | -0.091 | 0.001 | -0.002 | 0.082 |
| 274.5 | A | 0.0054 0.0996 0.0228 | 0.000 | 0.018 | 0.001 | 0.004 | 0.000 | 0.001 | 0.006 |
| 281.5 | A | -0.0253 0.0112 0.0259 | 0.001 | 0.000 | 0.001 | 0.000 | -0.001 | 0.000 | 0.001 |
| 304.0 | A | 0.0550 0.2300 -0.2311 | 0.004 | 0.077 | 0.077 | -0.077 | -0.018 | 0.018 | 0.053 |
| 307.1 | A | -0.0379 -0.2645 -0.4744 | 0.002 | 0.099 | 0.319 | 0.178 | 0.025 | 0.014 | 0.140 |
| 318.9 | A | -0.1004 0.0662 -0.0524 | 0.013 | 0.006 | 0.004 | -0.005 | 0.007 | -0.009 | 0.008 |
| 320.3 | A | 0.0160 0.2209 0.0654 | 0.000 | 0.064 | 0.006 | 0.019 | 0.001 | 0.005 | 0.023 |
| 325.5 | A | 0.0382 0.0199 -0.3885 | 0.002 | 0.001 | 0.190 | -0.010 | -0.019 | 0.001 | 0.064 |
| 338.5 | A | -0.1848 -0.1117 -0.1932 | 0.040 | 0.015 | 0.044 | 0.025 | 0.042 | 0.024 | 0.033 |
| 348.9 | A | 0.1842 0.0602 -0.0713 | 0.037 | 0.004 | 0.006 | -0.005 | -0.014 | 0.012 | 0.016 |
| 349.7 | A | 0.5462 -0.0878 -0.1754 | 0.326 | 0.008 | 0.034 | 0.017 | -0.105 | -0.052 | 0.123 |
| 356.7 | A | 0.1940 0.0731 -0.2453 | 0.040 | 0.006 | 0.063 | -0.019 | -0.050 | 0.015 | 0.036 |

With ε∞, the static permittivity is:

```
 4.493   0.725  -0.705
 0.725   8.601   0.021
-0.705   0.021   5.880
```

Its principal values are 4.10, 6.15 and 8.73, with a mean of 6.32, of which the lattice gives 40%. It is the value at fixed cell shape, harmonic and at 0 K.

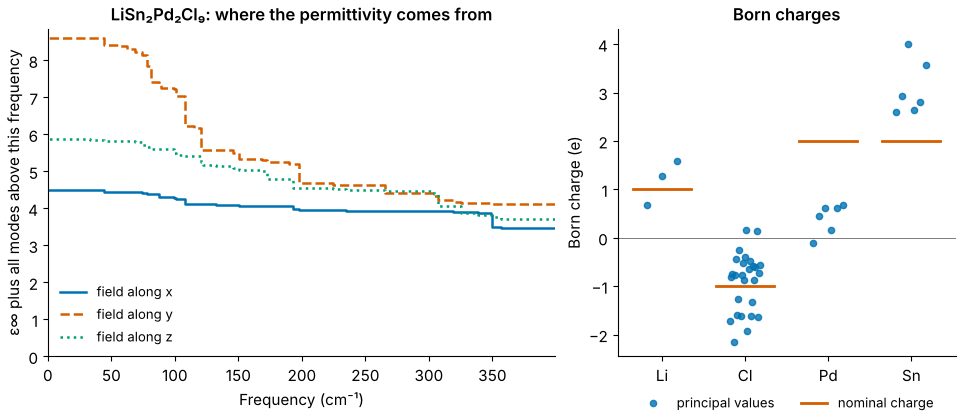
Left: the diagonal entries of the permittivity of polymorph S1 of LiSn2Pd2Cl9, as ε∞ plus what each real polar mode adds, summed from the highest mode down, so that they reach the static values at zero frequency. Right: the three principal values of the Born charge of each site, by element.

## Longitudinal modes

A long longitudinal wave of polarisation carries its own field, which stiffens it. For a wave along the unit vector q, the dynamical matrix gains 4π(e²/4πε₀) (q·p)(q·p)′/(V q·ε∞·q) between any two polar modes. The table has the polar modes' frequencies in cm⁻¹, in order, without that field and for waves along each axis. A row needn't be one mode throughout, since the field mixes them.

| No field | q along x | q along y | q along z |
| --- | --- | --- | --- |
| 33.4 | 33.4 | 33.4 | 33.5 |
| 44.1 | 44.3 | 44.5 | 44.2 |
| 56.1 | 56.2 | 56.2 | 56.1 |
| 62.3 | 62.3 | 62.5 | 62.3 |
| 68.3 | 68.4 | 68.6 | 68.5 |
| 74.0 | 74.2 | 74.3 | 74.6 |
| 78.0 | 78.2 | 78.8 | 78.3 |
| 81.5 | 81.5 | 83.5 | 81.8 |
| 87.9 | 88.6 | 88.3 | 87.9 |
| 89.4 | 89.5 | 90.0 | 89.4 |
| 99.2 | 99.5 | 99.3 | 99.8 |
| 101.1 | 101.4 | 101.8 | 101.8 |
| 105.8 | 106.0 | 105.9 | 106.1 |
| 108.4 | 110.0 | 112.7 | 108.4 |
| 114.9 | 115.0 | 115.4 | 114.9 |
| 120.6 | 120.7 | 122.4 | 121.5 |
| 122.5 | 122.5 | 129.4 | 124.1 |
| 132.5 | 132.7 | 132.5 | 133.0 |
| 145.5 | 145.7 | 146.6 | 146.2 |
| 150.4 | 150.7 | 153.3 | 151.0 |
| 168.5 | 168.5 | 169.2 | 168.7 |
| 172.4 | 172.8 | 173.3 | 175.6 |
| 189.5 | 189.6 | 190.0 | 189.7 |
| 193.1 | 194.8 | 193.1 | 197.5 |
| 197.9 | 198.3 | 210.0 | 199.4 |
| 224.3 | 224.3 | 226.3 | 224.5 |
| 234.8 | 235.9 | 235.0 | 235.8 |
| 265.7 | 265.7 | 271.4 | 266.6 |
| 274.5 | 274.5 | 276.0 | 274.5 |
| 281.5 | 281.5 | 281.5 | 281.5 |
| 304.0 | 304.1 | 305.1 | 304.5 |
| 307.1 | 307.2 | 312.3 | 314.9 |
| 318.9 | 319.2 | 319.0 | 319.0 |
| 320.3 | 320.3 | 325.2 | 320.4 |
| 325.5 | 325.5 | 326.2 | 333.9 |
| 338.5 | 339.2 | 339.7 | 342.7 |
| 348.9 | 349.0 | 349.0 | 349.0 |
| 349.7 | 355.8 | 350.5 | 352.0 |
| 356.7 | 372.5 | 357.2 | 366.8 |

The Lyddane–Sachs–Teller relation checks the bookkeeping: the product of the squared frequencies with the field, over that without it, has to equal ε(0)/ε∞ along q. Along x the product is 1.297, and 4.493/3.464 = 1.297. Along y the product is 2.084, and 8.601/4.127 = 2.084. Along z the product is 1.582, and 5.880/3.717 = 1.582.

Over all directions the highest polar vibration reaches 377 cm⁻¹, against 357 without the field.

## Error bars

The response was calculated again on the same structure in HSE06, from a mesh of 3×3×2, to see how much rests on the functional. That run printed:

```
  ε∞ (high-frequency dielectric tensor):
        3.297703     0.177234    -0.329109
        0.177234     3.737660     0.040933
       -0.329109     0.040933     3.571936
  Born effective charges Z* (e; rows j = field, columns β = displacement):
    site 0:
         0.87056    0.08628   -0.31532
         0.08141    1.27270    0.05088
        -0.37809    0.05990    1.41793
    site 1:
        -0.76778    0.07564   -0.00831
         0.03214   -1.49987    0.23284
        -0.08199    0.55824   -1.03327
    site 2:
        -0.67329   -0.12773    0.13141
        -0.12755   -0.58140   -0.28068
        -0.07227   -0.42495   -2.04350
    site 3:
        -0.44568   -0.25063    0.39265
        -0.02902   -1.54086   -0.21336
         0.37681   -0.15343   -1.16366
    site 4:
        -0.60143   -0.13715   -0.19429
        -0.13998   -1.01429   -0.31321
        -0.29628   -0.40886   -1.26857
    site 5:
        -0.42075   -0.09526   -0.06125
        -0.19363   -0.94243    0.37037
        -0.10821    0.10746    0.08522
    site 6:
        -1.69845    0.53222    0.15892
         0.36817   -0.65254    0.00122
         0.21042   -0.18164   -0.67006
    site 7:
        -0.97268   -0.15548    0.44234
        -0.13526   -1.55103    0.21262
         0.43186   -0.02707   -1.09879
    site 8:
        -0.46978   -0.00578   -0.30216
         0.01963   -0.95904   -0.19405
        -0.30920   -0.12472   -0.01235
    site 9:
        -1.29826   -0.22659    0.40458
        -0.05083   -0.75054    0.05535
         0.50101    0.21691   -0.85858
    site 10:
         0.46362    0.14766   -0.01608
         0.18727    0.16865    0.43886
        -0.09691    0.22090    0.53857
    site 11:
         0.63483   -0.05697   -0.22610
        -0.03590    0.68611   -0.21079
        -0.27098   -0.09158    0.34701
    site 12:
         2.70008    0.37633   -0.14694
         0.26658    3.96599   -0.08119
        -0.01950   -0.28559    2.92176
    site 13:
         2.67902   -0.16254   -0.25944
        -0.24302    3.39855   -0.06886
         0.11335    0.53443    2.83831
  Z* charge neutrality: 8.533e-2 e pre-enforcement
  solved inside a basis spanned on kpoints, on 6×6×4 k-points, taken by the longest dipole's decay: ε∞ is read to err by 2.9e-2, Z* by 1.9e-1 e
```

Its mean ε∞ is 3.5358, and its Born charges differ from the first run's by at most 0.135 e. Our DFT code puts this run's own error in ε∞ at 0.029.

The mean of ε∞ is 3.77 ± 0.02. Worked out again, it changes by 0.019 with ε∞ raised by the program's estimate of its error. With the field's response in HSE06 instead it is 3.54, which the error bar leaves out.

The mean static permittivity is 6.32 ± 0.03. Worked out again, it changes by 0.005 with every frequency raised by 0.04%, as the tests moved the first frozen mode, with its noise added in quadrature; by 0.007 with the Born charges raised by the program's estimate of their error; by 0.019 with ε∞ raised by the program's estimate of its error. In quadrature those give 0.021. With the field's response in HSE06 instead it is 6.14, which the error bar leaves out.

The error bars are numerical, and rounded up. They leave out the functional's own error, which is usually the larger, and all effects of temperature.

```
Our DFT code, r²SCAN, ε∞ and the Born charges: 14 atoms (P1 at rest), 5×4×3 k-points, 500 eV, 4 s on one NVIDIA H100 GPU
Our DFT code, HSE06, ε∞ and the Born charges: 14 atoms (P1 at rest), 3×3×2 k-points, 500 eV, 7.2 min on one NVIDIA H100 GPU
```

## Limits

The static value is harmonic, at 0 K and fixed cell shape, and leaves out any conduction by ions or electrons. The gap in r²SCAN is 1.41 eV. Such functionals usually make gaps too narrow, which makes ε∞ too high.
